# Inelastic neutron scattering: Cs6SrCaEuHg2PbCl18, polymorph F1

The nominal charges in Cs6SrCaEuHg2PbCl18 are Cs +1, Sr +2, Ca +2, Eu +2, Hg +2, Pb +2 and Cl -1.

The phonons here are calculated in the learned interatomic potential that was used for the structure search.

A neutron that creates a phonon loses that phonon's energy, so the scattering at each momentum transfer Q maps the spectrum. For one mode of angular frequency ω and eigenvector e, the strength is |Σ b·exp(−Q·U·Q/2)·(Q·e)/√m|²·(n + 1)·ħ/(2ω). Σ runs over the primitive cell's N atoms, b is the natural element's coherent scattering length in pymatgen's table, U the atom's mean square displacement, m its mass and n the mode's occupation. The dynamical matrix is taken at Q with the atoms' positions in its phases, so e already holds the phase factor through which the atoms interfere. S(Q, E) is the sum of the strengths in an energy bin, averaged over the directions of Q, and divided by N and by the bin's width. Modes under 0.1 THz are left out.

Polymorph F1 is an ensemble of orderings. This covers ordering F1-1 (P4bm, 60 atoms) and ordering F1-441 (P1, 60 atoms), which stand for 63% and 34% of its weight at 300 K, each for itself and for any uncalculated orderings that are assigned to it.

## Ordering F1-1

The phonons are the learned potential's, from a supercell of 1380 atoms. In each of 40 shells of Q, 0.25 1/Å thick, 100 vectors were drawn at random. The table gives S(Q, E) in thousandths of fm² per meV and atom, averaged over ranges of Q in 1/Å. Empty rows are skipped. Below the optical modes the scattering comes from few of the vectors, and is the least sure. Warming fills the low modes, but its thermal factor also weakens every one-phonon line, so the warm spectrum can lie under the cold one at high energies.

| Energy (meV) | 20 K, Q 0 to 2 | 20 K, Q 2 to 4 | 20 K, Q 4 to 6 | 20 K, Q 6 to 8 | 20 K, Q 8 to 10 | 300 K, Q 2 to 10 |
| --- | --- | --- | --- | --- | --- | --- |
| 0.0 to 1.0 | 9.9 | 70.2 | 182.4 | 161.4 | 232.9 | 525.1 |
| 1.0 to 2.0 | 8.8 | 138.8 | 301.4 | 476.4 | 538.0 | 854.8 |
| 2.0 to 3.0 | 18.5 | 220.4 | 472.6 | 817.1 | 1019.8 | 1169.0 |
| 3.0 to 4.0 | 33.9 | 291.9 | 707.0 | 1108.8 | 1573.4 | 1439.6 |
| 4.0 to 5.0 | 44.3 | 348.9 | 830.7 | 1460.1 | 2014.6 | 1501.0 |
| 5.0 to 6.0 | 25.8 | 194.6 | 489.4 | 825.3 | 1099.4 | 778.4 |
| 6.0 to 7.0 | 38.4 | 280.6 | 670.1 | 1089.6 | 1474.6 | 747.3 |
| 7.0 to 8.0 | 31.1 | 226.8 | 524.6 | 836.3 | 1215.2 | 544.9 |
| 8.0 to 9.0 | 32.4 | 216.4 | 543.7 | 856.5 | 1176.5 | 501.4 |
| 9.0 to 10.0 | 27.5 | 203.2 | 483.2 | 773.4 | 1078.9 | 446.8 |
| 10.0 to 11.0 | 27.4 | 201.8 | 490.8 | 838.9 | 1118.6 | 441.0 |
| 11.0 to 12.0 | 26.8 | 220.5 | 500.4 | 847.7 | 1163.7 | 420.8 |
| 12.0 to 13.0 | 20.5 | 141.3 | 373.0 | 643.8 | 832.0 | 271.4 |
| 13.0 to 14.0 | 21.2 | 132.2 | 341.5 | 589.4 | 799.0 | 246.1 |
| 14.0 to 15.0 | 20.0 | 110.8 | 300.4 | 503.8 | 669.1 | 197.8 |
| 15.0 to 16.0 | 9.9 | 60.9 | 166.4 | 270.7 | 367.5 | 107.5 |
| 16.0 to 17.0 | 7.6 | 41.3 | 108.4 | 176.0 | 236.0 | 69.3 |
| 17.0 to 18.0 | 4.1 | 23.9 | 67.3 | 102.7 | 139.4 | 42.1 |
| 18.0 to 19.0 | 2.7 | 19.4 | 47.1 | 84.1 | 119.9 | 32.8 |
| 19.0 to 20.0 | 1.8 | 13.9 | 33.1 | 56.7 | 74.8 | 21.8 |
| 20.0 to 21.0 | 2.6 | 18.6 | 44.4 | 74.8 | 105.4 | 32.7 |
| 21.0 to 22.0 | 2.1 | 15.3 | 41.8 | 71.6 | 100.4 | 33.0 |
| 22.0 to 23.0 | 1.4 | 9.5 | 22.6 | 43.4 | 56.5 | 14.6 |
| 23.0 to 24.1 | 1.3 | 8.2 | 20.7 | 34.6 | 58.7 | 11.5 |
| 24.1 to 25.1 | 2.3 | 15.1 | 34.2 | 54.1 | 63.5 | 16.1 |
| 25.1 to 26.1 | 1.5 | 8.8 | 21.3 | 34.6 | 60.0 | 12.3 |
| 26.1 to 27.1 | 0.9 | 6.4 | 14.9 | 27.8 | 39.0 | 10.6 |
| 27.1 to 28.1 | 6.3 | 35.5 | 84.1 | 156.2 | 205.5 | 55.1 |
| 28.1 to 29.1 | 5.7 | 33.2 | 75.1 | 142.8 | 215.5 | 48.1 |
| 29.1 to 30.1 | 2.0 | 11.8 | 29.7 | 53.3 | 73.1 | 20.9 |
| 30.1 to 31.1 | 4.0 | 21.1 | 52.6 | 93.9 | 127.3 | 34.6 |
| 31.1 to 32.1 | 3.1 | 16.5 | 43.6 | 73.0 | 108.3 | 23.6 |
| 32.1 to 33.1 | 4.1 | 23.7 | 59.9 | 107.9 | 140.8 | 27.4 |
| 33.1 to 34.1 | 2.5 | 12.2 | 33.3 | 60.5 | 84.5 | 14.0 |
| 34.1 to 35.1 | 3.7 | 17.9 | 44.7 | 80.5 | 106.7 | 24.5 |
| 35.1 to 36.1 | 1.5 | 6.4 | 17.1 | 28.2 | 45.4 | 11.9 |
| 36.1 to 37.1 | 0.8 | 3.7 | 10.3 | 18.3 | 24.0 | 7.1 |
| 37.1 to 38.1 | 0.6 | 3.0 | 6.6 | 14.4 | 22.8 | 5.7 |
| 38.1 to 39.1 | 0.2 | 1.1 | 3.3 | 4.0 | 7.4 | 2.1 |

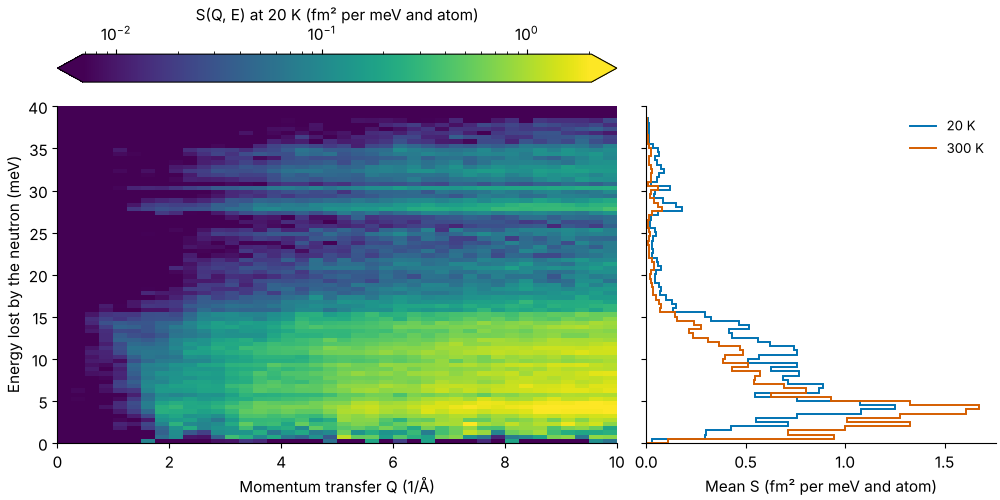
The coherent one-phonon scattering by a powder of ordering F1-1 at 20 K (left, on a logarithmic scale), and its mean over Q from 2 to 10 1/Å at two temperatures (right). The speckle comes from sampling 100 vectors in each shell of Q.

These are the peaks of the mean spectrum at 20 K. A peak is a bin, 0.50 meV wide, that stands over three combined standard errors above the dip between it and any higher one. The search starts after the first bin that lies wholly above 0.1 THz, and at most the ten highest are listed.

| Energy (meV) | THz | S (fm² per meV and atom) | Standard error of S over ten batches of directions |
| --- | --- | --- | --- |
| 4.3 | 1.03 | 1.2499 | ±0.0241 |
| 6.8 | 1.64 | 0.8868 | ±0.0250 |
| 8.3 | 2.00 | 0.7679 | ±0.0149 |
| 9.3 | 2.24 | 0.7598 | ±0.0106 |
| 10.8 | 2.60 | 0.7557 | ±0.0096 |
| 13.8 | 3.33 | 0.5150 | ±0.0083 |
| 20.8 | 5.03 | 0.0718 | ±0.0032 |
| 27.8 | 6.72 | 0.1812 | ±0.0035 |
| 30.3 | 7.33 | 0.1218 | ±0.0033 |
| 32.3 | 7.81 | 0.0904 | ±0.0019 |

## Ordering F1-441

The phonons are the learned potential's, from a supercell of 1380 atoms. In each of 40 shells of Q, 0.25 1/Å thick, 100 vectors were drawn at random. The table gives S(Q, E) in thousandths of fm² per meV and atom, averaged over ranges of Q in 1/Å. Empty rows are skipped. Below the optical modes the scattering comes from few of the vectors, and is the least sure. Warming fills the low modes, but its thermal factor also weakens every one-phonon line, so the warm spectrum can lie under the cold one at high energies.

| Energy (meV) | 20 K, Q 0 to 2 | 20 K, Q 2 to 4 | 20 K, Q 4 to 6 | 20 K, Q 6 to 8 | 20 K, Q 8 to 10 | 300 K, Q 2 to 10 |
| --- | --- | --- | --- | --- | --- | --- |
| 0.0 to 1.1 | 5.1 | 100.3 | 228.3 | 165.0 | 358.1 | 570.9 |
| 1.1 to 2.1 | 28.4 | 255.1 | 557.3 | 928.5 | 1135.5 | 1288.2 |
| 2.1 to 3.2 | 51.6 | 459.8 | 1085.7 | 1756.4 | 2370.6 | 1892.6 |
| 3.2 to 4.3 | 41.0 | 353.3 | 841.0 | 1357.9 | 1843.5 | 1313.9 |
| 4.3 to 5.3 | 30.5 | 246.8 | 583.8 | 993.8 | 1376.9 | 896.5 |
| 5.3 to 6.4 | 29.4 | 230.2 | 528.3 | 846.7 | 1139.8 | 600.6 |
| 6.4 to 7.4 | 37.9 | 264.3 | 628.8 | 1010.3 | 1358.1 | 580.6 |
| 7.4 to 8.5 | 34.7 | 232.7 | 563.6 | 919.5 | 1209.4 | 457.6 |
| 8.5 to 9.6 | 24.8 | 189.1 | 451.2 | 722.8 | 999.7 | 359.6 |
| 9.6 to 10.6 | 20.3 | 150.9 | 360.2 | 591.4 | 781.2 | 263.9 |
| 10.6 to 11.7 | 29.5 | 200.3 | 483.8 | 792.5 | 1056.1 | 330.5 |
| 11.7 to 12.8 | 26.3 | 193.1 | 471.1 | 772.7 | 1019.2 | 279.1 |
| 12.8 to 13.8 | 18.8 | 121.4 | 305.0 | 511.2 | 672.8 | 172.6 |
| 13.8 to 14.9 | 18.8 | 107.4 | 277.5 | 451.8 | 573.9 | 140.3 |
| 14.9 to 15.9 | 10.8 | 63.3 | 172.0 | 278.6 | 380.3 | 89.3 |
| 15.9 to 17.0 | 4.9 | 27.1 | 71.1 | 111.4 | 151.4 | 38.4 |
| 17.0 to 18.1 | 2.4 | 14.6 | 39.8 | 65.7 | 91.0 | 27.6 |
| 18.1 to 19.1 | 2.4 | 18.3 | 44.2 | 81.6 | 113.8 | 31.1 |
| 19.1 to 20.2 | 2.1 | 18.0 | 47.9 | 82.7 | 102.3 | 31.6 |
| 20.2 to 21.3 | 1.8 | 15.2 | 37.9 | 63.0 | 91.0 | 25.5 |
| 21.3 to 22.3 | 1.7 | 12.2 | 30.7 | 49.4 | 71.0 | 18.8 |
| 22.3 to 23.4 | 3.2 | 21.7 | 50.8 | 93.2 | 132.0 | 32.9 |
| 23.4 to 24.5 | 2.5 | 17.5 | 42.3 | 66.6 | 108.1 | 22.5 |
| 24.5 to 25.5 | 2.9 | 16.9 | 40.5 | 69.6 | 101.0 | 21.5 |
| 25.5 to 26.6 | 2.5 | 12.7 | 33.1 | 62.3 | 89.0 | 20.1 |
| 26.6 to 27.6 | 2.5 | 14.0 | 32.2 | 55.5 | 76.1 | 19.0 |
| 27.6 to 28.7 | 4.8 | 29.2 | 64.4 | 121.9 | 173.1 | 40.1 |
| 28.7 to 29.8 | 4.3 | 24.6 | 55.0 | 99.4 | 133.9 | 32.2 |
| 29.8 to 30.8 | 1.0 | 6.1 | 12.7 | 24.4 | 33.3 | 7.2 |
| 30.8 to 31.9 | 2.8 | 16.4 | 41.2 | 75.7 | 97.1 | 22.0 |
| 31.9 to 33.0 | 5.3 | 28.3 | 73.2 | 123.4 | 170.0 | 37.4 |
| 33.0 to 34.0 | 2.6 | 12.1 | 32.5 | 57.0 | 78.8 | 15.7 |
| 34.0 to 35.1 | 3.2 | 15.2 | 37.4 | 67.2 | 92.2 | 18.0 |
| 35.1 to 36.1 | 1.2 | 5.3 | 14.6 | 28.0 | 36.8 | 6.3 |
| 36.1 to 37.2 | 1.0 | 5.1 | 12.7 | 23.5 | 30.7 | 5.7 |
| 37.2 to 38.3 | 0.4 | 2.0 | 6.2 | 9.7 | 13.9 | 2.7 |
| 38.3 to 39.3 | 0.5 | 2.0 | 6.8 | 10.3 | 10.5 | 2.0 |
| 39.3 to 40.4 | 1.3 | 4.8 | 15.1 | 27.4 | 31.4 | 5.2 |
| 40.4 to 41.5 | 0.5 | 2.2 | 7.6 | 9.4 | 14.3 | 2.3 |

These are the peaks of the mean spectrum at 20 K. A peak is a bin, 0.53 meV wide, that stands over three combined standard errors above the dip between it and any higher one. The search starts after the first bin that lies wholly above 0.1 THz, and at most the ten highest are listed.

| Energy (meV) | THz | S (fm² per meV and atom) | Standard error of S over ten batches of directions |
| --- | --- | --- | --- |
| 2.4 | 0.58 | 1.4497 | ±0.0308 |
| 7.2 | 1.74 | 0.8520 | ±0.0132 |
| 11.4 | 2.76 | 0.6908 | ±0.0103 |
| 18.9 | 4.56 | 0.0864 | ±0.0019 |
| 23.1 | 5.59 | 0.1034 | ±0.0042 |
| 25.8 | 6.23 | 0.0830 | ±0.0021 |
| 28.4 | 6.88 | 0.1140 | ±0.0021 |
| 29.5 | 7.13 | 0.1080 | ±0.0021 |
| 32.7 | 7.91 | 0.1002 | ±0.0017 |
| 34.3 | 8.29 | 0.0681 | ±0.0011 |

## Limits

As a test, six supercells were drawn from the harmonic phonons' own distribution of displacements, with zero-point motion. This is the rms force that the harmonic constants miss in them, as a share of the whole, at the first of 100, 300 and 600 K where it passes 40%. The test's supercell is smaller than the phonons', and has harmonic constants of its own. A large share need not shift an element's mean frequency much.

| T (K) | All atoms of ordering F1-1 | Cl | Ca | Sr | Cs | Eu | Hg | Pb |
| --- | --- | --- | --- | --- | --- | --- | --- | --- |
| 100 | 39% | 38% | 17% | 23% | 40% | 20% | 58% | 43% |
| 300 | 64% | 64% | 30% | 33% | 68% | 29% | 76% | 69% |

| T (K) | All atoms of ordering F1-441 | Cl | Ca | Sr | Cs | Eu | Hg | Pb |
| --- | --- | --- | --- | --- | --- | --- | --- | --- |
| 100 | 37% | 36% | 20% | 20% | 46% | 21% | 50% | 25% |
| 300 | 66% | 65% | 30% | 35% | 77% | 31% | 76% | 37% |

The bars cover the sampling alone. Incoherent scattering, absorption, scattering by several phonons and the modes' widths are left out, as is which Q and E an instrument can reach. With the force constants interpolated between the supercell's own wave vectors, ordering F1-1 has imaginary modes down to 0.51i THz, which are left out of any sum that meets them. At q = (1/2, 1/2, 0) in the conventional cell's reciprocal axes, interpolation gives 0.51i THz, and a supercell that holds that wave vector gives 0.45i THz. So the structure may distort when cold, and values that hang on the lowest modes are unsure. In ordering F1-1 64% of the rms force at 300 K isn't harmonic, so its values at that temperature and above are rough. For Hg in ordering F1-1 58% of the rms force isn't harmonic at 100 K, so that element's motion is rough from there. In ordering F1-441 66% of the rms force at 300 K isn't harmonic, so its values at that temperature and above are rough. For Hg in ordering F1-441 50% of the rms force isn't harmonic at 100 K, so that element's motion is rough from there. No separate long-range electric term is added to the phonons, so the splitting of longitudinal from transverse optical modes is missing at Γ and rough near it. Neutrons are strongly absorbed by natural Eu and Hg, and that absorption is left out. The potential has no spins, and magnetic scattering is left out. The scattering length of Eu is complex and depends on energy, and one real number is used for it.
